# Polymorphs under pressure: LiAgH2O2, polymorph S2

DFT here is VASP in r²SCAN+rVV10.

The nominal charges in LiAgH2O2 are Li +1, Ag +1, H +1 and O -2.

## The polymorphs of LiAgH2O2 under pressure

Pressure favours the denser polymorph, since its free energy rises at a rate equal to its volume. All are counted from S2, which has the lowest free energy at 300 K among those calculated in DFT, though it need not have the lowest static energy. To first order, one that lies ΔF above it and differs in volume by ΔV overtakes it at P = −ΔF/ΔV, where one GPa times one Å³ is 6.2415 meV. The static energy ΔE gives a second estimate, without vibrations or the orderings' entropy.

No new runs are needed for this. A static energy is that of the polymorph's lowest state, as it was relaxed for the ranking in r²SCAN+rVV10, with no spin–orbit coupling, and a volume is the mean over its states by their shares at 300 K. The free energies are those of the polymorphs' ranking, which adds the learned potential's harmonic vibrations and the orderings' entropy to DFT's energies. A relaxation settles a volume only roughly, so a ΔV within a chosen 0.5%, here 0.046 Å³/atom, is taken to leave the crossing unresolved.

| polymorph | volume (Å³/atom) | ΔV (Å³/atom) | ΔF at 300 K (meV/atom) | static ΔE (meV/atom) | crossing at 300 K (GPa) | static crossing (GPa) |
| --- | --- | --- | --- | --- | --- | --- |
| S2 | 9.223 | 0.000 | 0.00 | 0.00 | — | — |
| S10 | 9.219 | -0.004 | +1.79 | +1.21 | unresolved | unresolved |
| S1 | 9.587 | +0.364 | +3.05 | +4.84 | none | none |
| S3 | 9.533 | +0.310 | +3.56 | +4.50 | none | none |
| S33 | 9.294 | +0.071 | +5.04 | +5.37 | none | none |
| S19 | 9.491 | +0.268 | +5.24 | +7.74 | none | none |
| S24 | 9.470 | +0.247 | +5.45 | +8.33 | none | none |
| F1-7 | 9.509 | +0.286 | +6.48 | +8.40 | none | none |
| F2 | 9.818 | +0.595 | +6.93 | +8.73 | none | none |
| S189 | 9.395 | +0.172 | +10.52 | +12.45 | none | none |
| S420 | 9.487 | +0.264 | +13.95 | +22.15 | none | none |
| S358 | 9.518 | +0.295 | +16.97 | +19.91 | none | none |
| S469 | 9.840 | +0.617 | +22.44 | +27.36 | none | none |
| S650 | 9.781 | +0.558 | +32.05 | +35.71 | none | none |

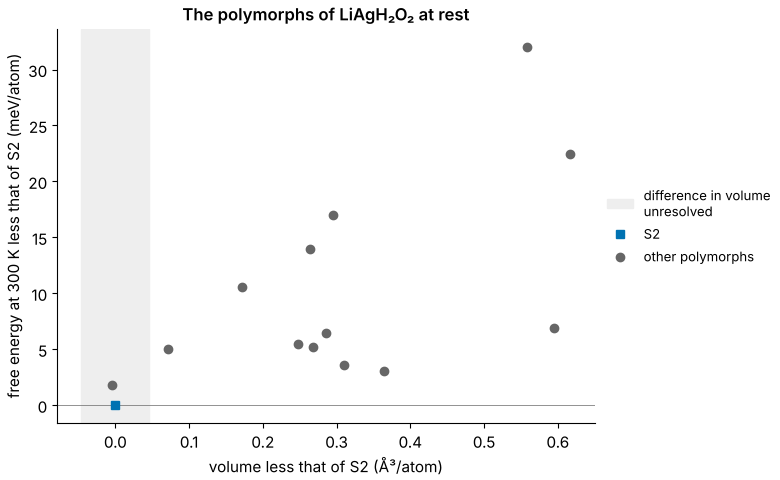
Each polymorph's free energy at 300 K against its static volume, both counted from those of S2. Pressure favours the points to the left.

First order neglects that two polymorphs may compress differently, so it holds only at a pressure that is small beside the bulk modulus. That of S2 is 48.4 GPa, and the order is followed to a fifth of it, 9.7 GPa. No polymorph that is more than 0.5% denser overtakes S2 at 300 K up to 9.7 GPa. Allowing for a volume that is up to 0.046 Å³/atom smaller than calculated, S10 might overtake S2 below 9.7 GPa.

### How far to trust it

The thermal terms are the learned potential's and harmonic, which is poor for a polymorph with soft modes, and nothing here measures their error. The volumes are static ones at rest, so thermal expansion is left out. Only polymorphs that were calculated in DFT are compared, so a denser one that is high at rest would be missed, and so would decomposition into other compounds.
